# Photoelasticity: Ba3Sr2PbSe6O18, polymorph F1

The nominal charges in Ba3Sr2PbSe6O18 are Ba +2, Sr +2, Pb +2, Se +4 and O -2.

## Ordering F1-1 (P1)

It stands for 42% of the polymorph at 300 K. Its modes are its own, so what follows isn't averaged with other orderings.

The modes are from r²SCAN+rVV10, and the response to a field from r²SCAN, in our DFT code. The log of the vibrations tells of the occupations.

A strain changes the refractive indices. The photoelastic tensor p is the slope of the inverse of ε∞ against the strain.

The relaxed cell was strained in each of the six ways, in both senses, with the atoms held at their fractional places. The stress in GPa, positive in tension, and the forces in eV/Å are from r²SCAN+rVV10 on a mesh of 3×3×3 k-points. ε∞ is from r²SCAN on a mesh of 3×2×2. Shears are engineering strains, and tensors are listed as xx, yy, zz, yz, xz and xy. Our DFT code returned:

```
strain xx +1%
stress 1.7560 0.5576 0.5372 -0.0314 -0.0277 -0.3315
ε∞ 3.343317 3.457727 3.506872 -0.110421 -0.066470 -0.141625
O1 0.31038 -0.12426 -0.02062
O2 -0.32460 0.11783 0.01188
O3 0.04864 0.01923 -0.00386
O4 -0.04230 -0.01711 0.00160
O5 0.00947 -0.02240 -0.01308
O6 0.33551 -0.12134 -0.01314
O7 -0.00419 -0.02073 -0.02072
O8 0.00746 0.02241 0.03122
O9 -0.00556 0.02185 0.01766
O10 0.03844 0.02753 -0.00241
O11 -0.30942 0.10230 0.00791
O12 -0.03590 -0.03216 0.00680
O13 0.32889 -0.12296 -0.01209
O14 -0.33580 0.12076 0.01315
O15 0.04139 0.02508 -0.00270
O16 -0.04130 -0.02611 0.00314
O17 0.00538 -0.02216 -0.01895
O18 0.32480 -0.11808 -0.01217
O19 -0.00851 -0.02163 -0.02164
O20 0.00861 0.02181 0.02177
O21 -0.00969 0.02360 0.01573
O22 0.03579 0.03185 -0.00626
O23 -0.32803 0.12264 0.01198
O24 -0.03833 -0.02656 0.00224
O25 0.30982 -0.10233 -0.00735
O26 -0.33008 0.12661 0.01319
O27 0.04260 0.01790 -0.00193
O28 -0.04979 -0.01993 0.00521
O29 0.00499 -0.02085 -0.01666
O30 0.32986 -0.12641 -0.01347
O31 -0.00786 -0.02216 -0.03129
O32 0.00456 0.02096 0.02117
O33 -0.00514 0.02068 0.01605
O34 0.03701 0.02856 -0.00178
O35 -0.31084 0.12385 0.02052
O36 -0.03757 -0.02934 0.00254
Se1 0.34576 -0.04941 0.00747
Se2 -0.36855 0.06043 -0.00498
Se3 0.36215 -0.05649 0.00088
Se4 -0.35244 0.05472 -0.02321
Se5 0.37263 -0.06294 0.01052
Se6 -0.36220 0.05651 -0.00448
Se7 0.36948 -0.05850 0.00518
Se8 -0.37376 0.06187 -0.01059
Se9 0.35388 -0.05339 0.02213
Se10 -0.36011 0.06623 -0.00682
Se11 0.35998 -0.06699 0.00808
Se12 -0.34609 0.04951 -0.00899
Sr1 -0.01997 -0.01341 -0.02185
Sr2 0.02330 0.01606 0.02711
Sr3 -0.02352 -0.01642 -0.02640
Sr4 0.02003 0.01292 0.02260
Ba1 0.01627 0.01252 0.03296
Ba2 -0.01859 -0.01042 -0.03499
Ba3 0.01918 0.01052 0.03485
Ba4 -0.01595 -0.01225 -0.03330
Ba5 0.01684 0.01338 0.03153
Ba6 -0.01703 -0.01324 -0.03160
Pb1 0.02468 0.03129 0.03666
Pb2 -0.02469 -0.03147 -0.03645

strain xx -1%
stress -1.9317 -0.5972 -0.5728 0.0314 0.0300 0.3859
ε∞ 3.353810 3.477810 3.533419 -0.115001 -0.062133 -0.132546
O1 -0.34577 0.13971 0.02324
O2 0.35983 -0.13406 -0.01414
O3 -0.05179 -0.01574 0.00282
O4 0.04295 0.02116 -0.00260
O5 -0.01384 0.02632 0.01552
O6 -0.37187 0.13501 0.01556
O7 0.00085 0.02274 0.02165
O8 -0.00487 -0.02261 -0.02950
O9 0.00734 -0.02143 -0.01292
O10 -0.03799 -0.02795 0.00080
O11 0.34597 -0.11871 -0.00942
O12 0.03570 0.03284 -0.00505
O13 -0.36483 0.14023 0.01346
O14 0.37120 -0.13579 -0.01432
O15 -0.04168 -0.02752 0.00137
O16 0.04156 0.02664 -0.00091
O17 -0.00723 0.02104 0.01196
O18 -0.35998 0.13394 0.01411
O19 0.00528 0.02303 0.02207
O20 -0.00525 -0.02286 -0.02205
O21 0.01364 -0.02518 -0.01271
O22 -0.03573 -0.03324 0.00553
O23 0.36598 -0.14060 -0.01375
O24 0.03822 0.02881 -0.00104
O25 -0.34563 0.11866 0.00962
O26 0.36490 -0.14273 -0.01490
O27 -0.04253 -0.02029 0.00223
O28 0.05061 0.01540 -0.00160
O29 -0.00809 0.02255 0.01507
O30 -0.36548 0.14292 0.01508
O31 0.00434 0.02284 0.02939
O32 -0.00072 -0.02255 -0.02136
O33 0.00797 -0.02275 -0.01561
O34 -0.03823 -0.02904 0.00087
O35 0.34564 -0.14012 -0.02367
O36 0.03783 0.02812 -0.00006
Se1 -0.37906 0.06195 -0.00743
Se2 0.40521 -0.07656 0.00165
Se3 -0.39526 0.06775 -0.00410
Se4 0.38700 -0.06804 0.01976
Se5 -0.40966 0.07566 -0.01077
Se6 0.39555 -0.06805 0.00022
Se7 -0.40403 0.07828 -0.00214
Se8 0.40838 -0.07657 0.01101
Se9 -0.38583 0.06960 -0.02048
Se10 0.39273 -0.07816 0.00574
Se11 -0.39255 0.07718 -0.00486
Se12 0.37879 -0.06152 0.00621
Sr1 0.02296 0.01311 0.02234
Sr2 -0.02659 -0.01651 -0.02772
Sr3 0.02663 0.01607 0.02823
Sr4 -0.02239 -0.01374 -0.02170
Ba1 -0.01744 -0.01068 -0.03542
Ba2 0.02127 0.00919 0.03797
Ba3 -0.02105 -0.00893 -0.03825
Ba4 0.01716 0.01129 0.03486
Ba5 -0.01904 -0.01298 -0.03333
Ba6 0.01856 0.01328 0.03322
Pb1 -0.02774 -0.03156 -0.03704
Pb2 0.02812 0.03116 0.03731

strain yy +1%
stress 0.5596 2.0119 0.7055 -0.3692 -0.0586 -0.1428
ε∞ 3.338236 3.463913 3.511938 -0.117473 -0.062648 -0.137161
O1 0.06629 -0.04193 0.01102
O2 -0.06485 0.02541 -0.01501
O3 0.00395 0.28818 -0.13987
O4 -0.00141 -0.29144 0.13287
O5 -0.00483 -0.03045 -0.04271
O6 0.06065 -0.02479 0.01233
O7 -0.00431 -0.02296 -0.04049
O8 0.00068 0.02158 0.03922
O9 0.00107 0.03712 0.04504
O10 0.02476 0.30108 -0.11804
O11 -0.06657 0.02232 -0.01622
O12 -0.02606 -0.29443 0.11781
O13 0.06921 -0.03714 0.01269
O14 -0.06127 0.02411 -0.01189
O15 0.01586 0.27578 -0.13247
O16 -0.01593 -0.27647 0.13283
O17 -0.00095 -0.03762 -0.04650
O18 0.06486 -0.02571 0.01477
O19 -0.01067 -0.02376 -0.03805
O20 0.01076 0.02398 0.03808
O21 0.00465 0.03154 0.04539
O22 0.02600 0.29402 -0.11725
O23 -0.06815 0.03655 -0.01289
O24 -0.02457 -0.30029 0.11794
O25 0.06692 -0.02238 0.01669
O26 -0.06371 0.02141 -0.01099
O27 0.00154 0.29252 -0.13312
O28 -0.00546 -0.28720 0.14116
O29 -0.00432 -0.03231 -0.04330
O30 0.06324 -0.02128 0.01084
O31 -0.00109 -0.02117 -0.03923
O32 0.00459 0.02332 0.04092
O33 0.00426 0.03202 0.04261
O34 0.02736 0.30209 -0.11609
O35 -0.06664 0.04149 -0.01125
O36 -0.02781 -0.30315 0.11685
Se1 0.10642 0.27873 -0.05157
Se2 -0.07048 -0.31304 0.08047
Se3 0.08631 0.28110 -0.07997
Se4 -0.10398 -0.27742 0.05139
Se5 0.10205 0.28034 -0.05236
Se6 -0.08610 -0.28161 0.07637
Se7 0.07204 0.31333 -0.08025
Se8 -0.10332 -0.28118 0.05238
Se9 0.10532 0.27883 -0.05232
Se10 -0.07366 -0.31729 0.07824
Se11 0.07394 0.31608 -0.07715
Se12 -0.10665 -0.27850 0.05009
Sr1 0.01116 -0.01047 0.01157
Sr2 -0.01476 0.01422 -0.01253
Sr3 0.01462 -0.01457 0.01325
Sr4 -0.01090 0.00996 -0.01085
Ba1 -0.01160 0.00459 -0.00883
Ba2 0.00975 -0.00113 0.01288
Ba3 -0.00944 0.00176 -0.01309
Ba4 0.01152 -0.00402 0.00835
Ba5 -0.00997 -0.00242 -0.00990
Ba6 0.00961 0.00285 0.00980
Pb1 -0.01199 0.03706 -0.01384
Pb2 0.01203 -0.03720 0.01416

strain yy -1%
stress -0.5949 -2.1969 -0.7611 0.4110 0.0712 0.1536
ε∞ 3.358744 3.471618 3.528333 -0.108119 -0.066000 -0.137025
O1 -0.06978 0.03680 -0.01132
O2 0.06672 -0.02021 0.01561
O3 -0.00628 -0.30454 0.15453
O4 0.00126 0.31738 -0.14990
O5 0.00533 0.02847 0.04637
O6 -0.06234 0.01749 -0.01273
O7 0.00535 0.01903 0.04274
O8 -0.00219 -0.01582 -0.03859
O9 -0.00371 -0.03047 -0.04149
O10 -0.02770 -0.32474 0.13202
O11 0.07082 -0.01683 0.01756
O12 0.02934 0.31760 -0.13162
O13 -0.07220 0.03307 -0.01451
O14 0.06203 -0.01814 0.01347
O15 -0.01706 -0.29736 0.14731
O16 0.01714 0.29609 -0.14677
O17 0.00349 0.03025 0.04069
O18 -0.06668 0.02013 -0.01569
O19 0.01204 0.01892 0.03996
O20 -0.01200 -0.01879 -0.03981
O21 -0.00558 -0.02721 -0.04359
O22 -0.02944 -0.31788 0.13208
O23 0.07313 -0.03314 0.01431
O24 0.02783 0.32580 -0.13233
O25 -0.07045 0.01682 -0.01725
O26 0.06431 -0.01610 0.01217
O27 -0.00062 -0.31686 0.14944
O28 0.00555 0.30228 -0.15323
O29 0.00582 0.02758 0.04286
O30 -0.06462 0.01639 -0.01214
O31 0.00167 0.01589 0.03841
O32 -0.00510 -0.01897 -0.04241
O33 -0.00603 -0.02765 -0.04333
O34 -0.03236 -0.32618 0.13085
O35 0.06954 -0.03718 0.01103
O36 0.03184 0.32557 -0.13004
Se1 -0.11412 -0.30063 0.06242
Se2 0.07630 0.33148 -0.09599
Se3 -0.09087 -0.30341 0.08912
Se4 0.11347 0.29995 -0.06579
Se5 -0.11186 -0.30367 0.06207
Se6 0.09087 0.30369 -0.09300
Se7 -0.07582 -0.32788 0.09551
Se8 0.11073 0.30252 -0.06194
Se9 -0.11220 -0.29849 0.06488
Se10 0.07587 0.34256 -0.09179
Se11 -0.07615 -0.34302 0.09285
Se12 0.11375 0.30092 -0.06370
Sr1 -0.01105 0.01090 -0.01181
Sr2 0.01420 -0.01591 0.01326
Sr3 -0.01424 0.01547 -0.01274
Sr4 0.01136 -0.01150 0.01249
Ba1 0.01113 -0.00357 0.00819
Ba2 -0.00838 0.00031 -0.01209
Ba3 0.00889 -0.00063 0.01186
Ba4 -0.01098 0.00386 -0.00861
Ba5 0.00904 0.00266 0.01004
Ba6 -0.00932 -0.00268 -0.01012
Pb1 0.01188 -0.04075 0.01395
Pb2 -0.01158 0.04032 -0.01379

strain zz +1%
stress 0.5336 0.7083 2.2432 -0.0409 -0.1156 -0.0180
ε∞ 3.338613 3.460829 3.524683 -0.115089 -0.067294 -0.139760
O1 0.03163 -0.01978 -0.00047
O2 -0.02658 0.01612 0.01213
O3 0.01308 0.13760 -0.08936
O4 -0.01290 -0.12679 0.08700
O5 0.02736 -0.08466 -0.36816
O6 0.02622 -0.01425 -0.01052
O7 0.03350 -0.08141 -0.38003
O8 -0.04558 0.07619 0.36217
O9 -0.02137 0.09164 0.36245
O10 0.02838 0.10119 -0.07899
O11 -0.02074 0.01725 0.00066
O12 -0.02779 -0.10526 0.07873
O13 0.02493 -0.01575 -0.00263
O14 -0.02668 0.01372 0.01105
O15 0.02527 0.12818 -0.09232
O16 -0.02528 -0.12921 0.09290
O17 0.02175 -0.09252 -0.36281
O18 0.02665 -0.01625 -0.01232
O19 0.01458 -0.08576 -0.34344
O20 -0.01461 0.08593 0.34339
O21 -0.02737 0.08564 0.37056
O22 0.02771 0.10496 -0.07823
O23 -0.02399 0.01542 0.00235
O24 -0.02822 -0.10019 0.07883
O25 0.02103 -0.01734 -0.00023
O26 -0.02527 0.01600 0.01752
O27 0.01315 0.12739 -0.08721
O28 -0.01451 -0.13869 0.09131
O29 0.01727 -0.08720 -0.36500
O30 0.02487 -0.01575 -0.01759
O31 0.04498 -0.07585 -0.36215
O32 -0.03335 0.08167 0.38022
O33 -0.01718 0.08691 0.36462
O34 0.02951 0.09979 -0.07530
O35 -0.03194 0.01932 0.00014
O36 -0.02999 -0.10044 0.07600
Se1 0.03294 0.16677 0.29920
Se2 -0.03403 -0.20786 -0.24400
Se3 0.04033 0.20146 0.25760
Se4 -0.04741 -0.15090 -0.28968
Se5 0.03920 0.15948 0.26993
Se6 -0.04030 -0.20138 -0.26090
Se7 0.03515 0.21070 0.24253
Se8 -0.04029 -0.16042 -0.26985
Se9 0.04891 0.15216 0.28871
Se10 -0.03631 -0.19464 -0.25375
Se11 0.03633 0.19407 0.25453
Se12 -0.03303 -0.16655 -0.30049
Sr1 -0.02610 -0.01600 0.00323
Sr2 0.02471 0.01139 -0.00295
Sr3 -0.02484 -0.01173 0.00376
Sr4 0.02634 0.01553 -0.00249
Ba1 0.03074 0.00296 0.00501
Ba2 -0.03298 -0.00792 -0.00502
Ba3 0.03334 0.00792 0.00474
Ba4 -0.03085 -0.00280 -0.00554
Ba5 0.03253 0.00609 0.00537
Ba6 -0.03291 -0.00602 -0.00554
Pb1 0.05196 0.01125 -0.00593
Pb2 -0.05191 -0.01141 0.00627

strain zz -1%
stress -0.5766 -0.7581 -2.4386 0.0063 0.1241 0.0211
ε∞ 3.358364 3.474900 3.516193 -0.110343 -0.061327 -0.134234
O1 -0.03389 0.02219 0.00327
O2 0.02647 -0.01932 -0.01470
O3 -0.01661 -0.13748 0.09193
O4 0.01438 0.13313 -0.09128
O5 -0.03111 0.10074 0.41104
O6 -0.02599 0.01447 0.01289
O7 -0.03722 0.09532 0.42271
O8 0.04844 -0.08730 -0.40174
O9 0.02234 -0.10333 -0.39668
O10 -0.03080 -0.10210 0.08115
O11 0.02386 -0.02107 -0.00247
O12 0.03047 0.10683 -0.08079
O13 -0.02649 0.01945 0.00371
O14 0.02552 -0.01531 -0.01225
O15 -0.02715 -0.13342 0.09569
O16 0.02716 0.13254 -0.09539
O17 -0.02288 0.10355 0.39461
O18 -0.02648 0.01907 0.01454
O19 -0.01653 0.09878 0.38317
O20 0.01671 -0.09860 -0.38294
O21 0.03067 -0.09936 -0.40796
O22 -0.03054 -0.10725 0.08132
O23 0.02755 -0.01979 -0.00381
O24 0.03097 0.10292 -0.08139
O25 -0.02341 0.02108 0.00283
O26 0.02411 -0.01846 -0.01976
O27 -0.01389 -0.13204 0.09076
O28 0.01576 0.13761 -0.09141
O29 -0.01903 0.10073 0.40325
O30 -0.02450 0.01860 0.01970
O31 -0.04874 0.08742 0.40155
O32 0.03762 -0.09517 -0.42211
O33 0.01863 -0.10079 -0.40407
O34 -0.03368 -0.10074 0.07812
O35 0.03360 -0.02254 -0.00345
O36 0.03319 0.09969 -0.07722
Se1 -0.03267 -0.18009 -0.33686
Se2 0.03452 0.22031 0.27441
Se3 -0.03812 -0.21868 -0.29625
Se4 0.04909 0.16301 0.32362
Se5 -0.04217 -0.17296 -0.30622
Se6 0.03833 0.21830 0.29207
Se7 -0.03352 -0.21963 -0.27295
Se8 0.04084 0.17192 0.30629
Se9 -0.04800 -0.16136 -0.32449
Se10 0.03405 0.21069 0.28770
Se11 -0.03401 -0.21188 -0.28626
Se12 0.03213 0.18041 0.33536
Sr1 0.02618 0.01779 -0.00278
Sr2 -0.02510 -0.01375 0.00320
Sr3 0.02505 0.01328 -0.00279
Sr4 -0.02581 -0.01845 0.00346
Ba1 -0.03135 -0.00281 -0.00694
Ba2 0.03455 0.00861 0.00746
Ba3 -0.03409 -0.00825 -0.00761
Ba4 0.03154 0.00353 0.00660
Ba5 -0.03382 -0.00758 -0.00653
Ba6 0.03356 0.00796 0.00653
Pb1 -0.05296 -0.01415 0.00539
Pb2 0.05325 0.01374 -0.00527

strain yz +2%
stress -0.0793 -0.8384 -0.1014 1.4585 0.0074 -0.1581
ε∞ 3.347956 3.454205 3.515652 -0.098912 -0.070149 -0.136527
O1 0.02843 0.02558 -0.03175
O2 -0.00670 -0.02166 0.04693
O3 -0.00473 -0.32299 0.28978
O4 -0.00470 0.31870 -0.27679
O5 0.04057 -0.10721 -0.20466
O6 0.01080 0.01217 -0.04049
O7 0.02940 -0.12234 -0.18947
O8 -0.03236 0.11870 0.17371
O9 -0.04063 0.11901 0.19967
O10 -0.03118 -0.27675 0.21326
O11 -0.01852 -0.02475 0.03885
O12 0.03512 0.29153 -0.22967
O13 0.02485 0.02465 -0.04168
O14 -0.01055 -0.01329 0.04130
O15 -0.01654 -0.32339 0.27272
O16 0.01677 0.32239 -0.27239
O17 0.04068 -0.11984 -0.20197
O18 0.00688 0.02127 -0.04689
O19 0.02973 -0.11352 -0.17137
O20 -0.02975 0.11376 0.17162
O21 -0.04071 0.10828 0.20699
O22 -0.03531 -0.29190 0.23032
O23 -0.02400 -0.02494 0.04149
O24 0.03121 0.27771 -0.21336
O25 0.01873 0.02485 -0.03856
O26 -0.01681 -0.00913 0.04597
O27 0.00544 -0.31756 0.27596
O28 0.00434 0.32272 -0.28976
O29 0.03929 -0.11815 -0.18891
O30 0.01675 0.00914 -0.04593
O31 0.03179 -0.11824 -0.17345
O32 -0.02930 0.12261 0.19000
O33 -0.03939 0.11781 0.18806
O34 -0.03679 -0.28430 0.21901
O35 -0.02898 -0.02592 0.03150
O36 0.03615 0.28330 -0.21788
Se1 -0.05790 -0.12378 0.34095
Se2 0.04152 0.19329 -0.42380
Se3 -0.05349 -0.19397 0.40246
Se4 0.05590 0.12428 -0.31479
Se5 -0.05442 -0.12044 0.31135
Se6 0.05312 0.19405 -0.40572
Se7 -0.04198 -0.19117 0.42598
Se8 0.05344 0.11932 -0.31123
Se9 -0.05418 -0.12285 0.31347
Se10 0.03249 0.18629 -0.39971
Se11 -0.03319 -0.18728 0.40146
Se12 0.05787 0.12392 -0.34250
Sr1 -0.04098 0.00961 -0.04831
Sr2 0.03219 -0.00822 0.04227
Sr3 -0.03226 0.00793 -0.04159
Sr4 0.04116 -0.01009 0.04911
Ba1 0.03415 -0.00759 0.02172
Ba2 -0.03433 0.01335 -0.02309
Ba3 0.03483 -0.01310 0.02257
Ba4 -0.03396 0.00820 -0.02270
Ba5 0.03236 -0.01178 0.03229
Ba6 -0.03263 0.01205 -0.03262
Pb1 0.04122 -0.01148 0.04225
Pb2 -0.04095 0.01117 -0.04193

strain yz -2%
stress 0.0465 0.7217 -0.0045 -1.4261 0.0186 0.1459
ε∞ 3.349768 3.482107 3.525998 -0.126357 -0.058818 -0.137751
O1 -0.02936 -0.02263 0.03478
O2 0.00530 0.01809 -0.04847
O3 -0.00031 0.29103 -0.27041
O4 0.00691 -0.28170 0.25700
O5 -0.04328 0.11488 0.22383
O6 -0.00946 -0.01176 0.04190
O7 -0.03212 0.12650 0.20389
O8 0.03408 -0.12049 -0.18392
O9 0.04101 -0.12314 -0.21355
O10 0.02559 0.24924 -0.19888
O11 0.02007 0.02079 -0.04063
O12 -0.02908 -0.26196 0.21460
O13 -0.02509 -0.02007 0.04241
O14 0.00829 0.01148 -0.04154
O15 0.01181 0.28556 -0.25332
O16 -0.01202 -0.28647 0.25384
O17 -0.04123 0.12341 0.21375
O18 -0.00542 -0.01810 0.04811
O19 -0.03221 0.11708 0.18400
O20 0.03236 -0.11698 -0.18408
O21 0.04298 -0.11359 -0.22068
O22 0.02911 0.26161 -0.21420
O23 0.02623 0.01967 -0.04261
O24 -0.02531 -0.24837 0.19856
O25 -0.01955 -0.02096 0.04113
O26 0.01468 0.00678 -0.04680
O27 -0.00688 0.28230 -0.25693
O28 -0.00148 -0.29162 0.27273
O29 -0.04060 0.12370 0.20480
O30 -0.01540 -0.00642 0.04663
O31 -0.03444 0.12048 0.18341
O32 0.03254 -0.12636 -0.20369
O33 0.04040 -0.12369 -0.20505
O34 0.02919 0.25662 -0.20406
O35 0.02930 0.02215 -0.03504
O36 -0.02955 -0.25738 0.20453
Se1 0.05481 0.09418 -0.33914
Se2 -0.04027 -0.15712 0.41849
Se3 0.05291 0.15463 -0.40196
Se4 -0.05131 -0.09632 0.30881
Se5 0.04925 0.09046 -0.31041
Se6 -0.05233 -0.15498 0.39775
Se7 0.04275 0.15842 -0.42081
Se8 -0.05065 -0.09134 0.31047
Se9 0.05221 0.09780 -0.30926
Se10 -0.03509 -0.14772 0.39802
Se11 0.03580 0.14689 -0.39758
Se12 -0.05538 -0.09378 0.33796
Sr1 0.04047 -0.01011 0.04794
Sr2 -0.03214 0.00778 -0.04264
Sr3 0.03203 -0.00830 0.04314
Sr4 -0.04007 0.00949 -0.04735
Ba1 -0.03349 0.01145 -0.02120
Ba2 0.03458 -0.01656 0.02371
Ba3 -0.03426 0.01666 -0.02361
Ba4 0.03339 -0.01117 0.02130
Ba5 -0.03232 0.01409 -0.03115
Ba6 0.03195 -0.01393 0.03132
Pb1 -0.04035 0.00944 -0.04236
Pb2 0.04041 -0.00968 0.04251

strain xz +2%
stress -0.0904 -0.1468 -0.2702 -0.0045 1.0517 -0.0537
ε∞ 3.346192 3.469368 3.516666 -0.114346 -0.063212 -0.135374
O1 -0.01767 0.01168 0.06659
O2 0.01516 -0.00089 -0.06544
O3 -0.02047 -0.01568 0.04283
O4 0.01362 0.01509 -0.03687
O5 -0.04893 0.03859 0.05302
O6 -0.02032 0.00363 0.06709
O7 -0.06048 0.03044 0.05181
O8 0.05801 -0.02894 -0.05086
O9 0.04431 -0.03145 -0.03122
O10 -0.01884 -0.02894 0.05872
O11 0.01182 -0.01198 -0.06511
O12 0.02127 0.03894 -0.06322
O13 -0.01586 0.01291 0.06722
O14 0.01849 -0.00357 -0.06637
O15 -0.02930 -0.02127 0.04580
O16 0.02938 0.02051 -0.04540
O17 -0.04482 0.03132 0.03110
O18 -0.01545 0.00083 0.06538
O19 -0.04904 0.03327 0.03452
O20 0.04914 -0.03321 -0.03461
O21 0.04859 -0.03730 -0.04986
O22 -0.02125 -0.03936 0.06378
O23 0.01711 -0.01340 -0.06750
O24 0.01905 0.02965 -0.05890
O25 -0.01101 0.01194 0.06540
O26 0.03104 -0.01444 -0.06436
O27 -0.01326 -0.01378 0.03621
O28 0.01957 0.01586 -0.04220
O29 -0.04505 0.03218 0.02440
O30 -0.03205 0.01497 0.06436
O31 -0.05839 0.02901 0.05033
O32 0.06080 -0.03039 -0.05165
O33 0.04479 -0.03234 -0.02456
O34 -0.02135 -0.04148 0.06646
O35 0.01784 -0.01226 -0.06691
O36 0.02084 0.04039 -0.06566
Se1 0.04670 -0.05718 0.10670
Se2 -0.02893 0.03225 -0.10376
Se3 0.03544 -0.04313 0.09814
Se4 -0.05251 0.06065 -0.11689
Se5 0.04102 -0.05148 0.11257
Se6 -0.03508 0.04246 -0.10207
Se7 0.03084 -0.03201 0.10364
Se8 -0.04248 0.05072 -0.11238
Se9 0.05347 -0.05878 0.11639
Se10 -0.03931 0.02261 -0.09735
Se11 0.03986 -0.02424 0.09845
Se12 -0.04723 0.05755 -0.10786
Sr1 -0.00459 -0.01127 -0.01299
Sr2 0.00898 0.00624 0.00805
Sr3 -0.00889 -0.00659 -0.00746
Sr4 0.00489 0.01057 0.01362
Ba1 0.02723 0.01500 0.01577
Ba2 -0.02875 -0.00948 -0.01861
Ba3 0.02925 0.00983 0.01827
Ba4 -0.02694 -0.01441 -0.01659
Ba5 0.02520 0.00644 0.02235
Ba6 -0.02548 -0.00612 -0.02260
Pb1 0.01825 0.00223 0.03659
Pb2 -0.01818 -0.00247 -0.03633

strain xz -2%
stress 0.0253 0.1126 0.2088 0.0068 -1.0419 0.0578
ε∞ 3.351228 3.466580 3.524541 -0.111173 -0.065221 -0.138816
O1 0.01658 -0.00860 -0.06108
O2 -0.01679 -0.00330 0.06269
O3 0.01592 0.01981 -0.04879
O4 -0.01144 -0.01193 0.04038
O5 0.04623 -0.03261 -0.05332
O6 0.02209 -0.00182 -0.06476
O7 0.05933 -0.02590 -0.05441
O8 -0.05640 0.02584 0.05598
O9 -0.04341 0.02999 0.03869
O10 0.01781 0.02942 -0.06305
O11 -0.00953 0.00739 0.06156
O12 -0.02000 -0.03875 0.06734
O13 0.01583 -0.00860 -0.06447
O14 -0.02118 0.00041 0.06521
O15 0.02851 0.01805 -0.04864
O16 -0.02861 -0.01919 0.04911
O17 0.04382 -0.03057 -0.04083
O18 0.01715 0.00297 -0.06296
O19 0.04877 -0.02899 -0.03804
O20 -0.04875 0.02928 0.03830
O21 -0.04631 0.03365 0.05561
O22 0.01984 0.03846 -0.06687
O23 -0.01508 0.00839 0.06438
O24 -0.01768 -0.02831 0.06282
O25 0.00946 -0.00742 -0.06106
O26 -0.03348 0.01043 0.06199
O27 0.01179 0.01229 -0.04043
O28 -0.01733 -0.02097 0.05070
O29 0.04326 -0.02849 -0.02900
O30 0.03371 -0.01057 -0.06214
O31 0.05583 -0.02543 -0.05564
O32 -0.05915 0.02627 0.05501
O33 -0.04327 0.02828 0.02801
O34 0.01880 0.04144 -0.06964
O35 -0.01735 0.00836 0.06091
O36 -0.01924 -0.04206 0.07042
Se1 -0.05081 0.05446 -0.10624
Se2 0.03208 -0.03357 0.10244
Se3 -0.03652 0.03780 -0.10173
Se4 0.05781 -0.05752 0.11371
Se5 -0.04665 0.04780 -0.11372
Se6 0.03638 -0.03742 0.09821
Se7 -0.03189 0.03693 -0.10250
Se8 0.04573 -0.04903 0.11368
Se9 -0.05614 0.05854 -0.11505
Se10 0.03894 -0.01956 0.09829
Se11 -0.03945 0.01943 -0.09722
Se12 0.05076 -0.05432 0.10463
Sr1 0.00400 0.01365 0.01026
Sr2 -0.00886 -0.00917 -0.00513
Sr3 0.00857 0.00872 0.00576
Sr4 -0.00371 -0.01406 -0.00947
Ba1 -0.02593 -0.01494 -0.01670
Ba2 0.02884 0.01045 0.02009
Ba3 -0.02853 -0.01044 -0.02018
Ba4 0.02573 0.01524 0.01662
Ba5 -0.02511 -0.00836 -0.02216
Ba6 0.02475 0.00849 0.02223
Pb1 -0.02155 -0.00531 -0.03587
Pb2 0.02184 0.00498 0.03608

strain xy +2%
stress -0.7611 -0.3144 -0.0510 -0.1496 -0.0489 1.1680
ε∞ 3.340091 3.460913 3.510218 -0.109846 -0.063140 -0.125703
O1 -0.26969 0.19363 0.02841
O2 0.26972 -0.16787 -0.00438
O3 0.05845 -0.00604 0.01409
O4 -0.05825 0.01671 -0.01967
O5 -0.05691 0.00435 0.03620
O6 -0.26973 0.16460 0.00708
O7 -0.05144 -0.00179 0.03554
O8 0.05233 0.00153 -0.04127
O9 0.04931 -0.00616 -0.03712
O10 0.08268 0.03130 -0.01428
O11 0.26248 -0.16794 -0.01734
O12 -0.08139 -0.03399 0.01737
O13 -0.27541 0.19079 0.01963
O14 0.26961 -0.16570 -0.00569
O15 0.07427 -0.00921 0.00694
O16 -0.07443 0.00801 -0.00628
O17 -0.04941 0.00623 0.03601
O18 -0.26973 0.16777 0.00440
O19 -0.05640 -0.01415 0.03122
O20 0.05651 0.01430 -0.03133
O21 0.05666 -0.00307 -0.03338
O22 0.08135 0.03372 -0.01697
O23 0.27644 -0.19107 -0.01997
O24 -0.08241 -0.03020 0.01389
O25 -0.26214 0.16771 0.01765
O26 0.26970 -0.17064 -0.01488
O27 0.05869 -0.01663 0.01971
O28 -0.05989 0.00467 -0.01223
O29 -0.04948 0.00328 0.03931
O30 -0.26997 0.17067 0.01518
O31 -0.05278 -0.00127 0.04103
O32 0.05169 0.00194 -0.03531
O33 0.04931 -0.00325 -0.03983
O34 0.08287 0.03652 -0.01812
O35 0.26941 -0.19417 -0.02881
O36 -0.08330 -0.03718 0.01878
Se1 -0.11356 0.21045 -0.03326
Se2 0.12411 -0.15959 0.01814
Se3 -0.12446 0.18140 -0.02754
Se4 0.12478 -0.22352 0.03968
Se5 -0.13147 0.22722 -0.02001
Se6 0.12491 -0.18134 0.02330
Se7 -0.12304 0.16270 -0.01963
Se8 0.13024 -0.22829 0.02038
Se9 -0.12357 0.22504 -0.04017
Se10 0.13494 -0.14868 0.00739
Se11 -0.13482 0.14845 -0.00704
Se12 0.11305 -0.21000 0.03209
Sr1 0.00134 0.01618 0.00842
Sr2 -0.00029 -0.02029 -0.01113
Sr3 0.00026 0.01987 0.01175
Sr4 -0.00092 -0.01674 -0.00788
Ba1 -0.00581 -0.01790 -0.00823
Ba2 0.00575 0.01719 0.01322
Ba3 -0.00549 -0.01732 -0.01332
Ba4 0.00555 0.01808 0.00803
Ba5 -0.00821 -0.01578 -0.00640
Ba6 0.00777 0.01583 0.00637
Pb1 0.01037 -0.01618 -0.02692
Pb2 -0.01017 0.01582 0.02718

strain xy -2%
stress 0.6706 0.2777 0.0270 0.1536 0.0623 -1.1450
ε∞ 3.358013 3.475906 3.531232 -0.115636 -0.065407 -0.148372
O1 0.24406 -0.18207 -0.02646
O2 -0.24876 0.15696 0.00394
O3 -0.05666 0.01022 -0.01434
O4 0.05466 -0.01430 0.01810
O5 0.05490 -0.00160 -0.03465
O6 0.25000 -0.15677 -0.00672
O7 0.05067 0.00233 -0.03591
O8 -0.05194 -0.00018 0.04450
O9 -0.04972 0.00817 0.04279
O10 -0.07880 -0.03341 0.01434
O11 -0.23806 0.15627 0.01647
O12 0.07806 0.03643 -0.01725
O13 0.25044 -0.17813 -0.01899
O14 -0.25072 0.15647 0.00654
O15 -0.06934 0.00533 -0.00600
O16 0.06950 -0.00603 0.00622
O17 0.04967 -0.00893 -0.04392
O18 0.24884 -0.15724 -0.00428
O19 0.05583 0.01419 -0.03285
O20 -0.05581 -0.01400 0.03313
O21 -0.05509 0.00267 0.03729
O22 -0.07817 -0.03686 0.01788
O23 -0.24948 0.17773 0.01894
O24 0.07885 0.03414 -0.01435
O25 0.23846 -0.15611 -0.01600
O26 -0.24938 0.16078 0.01418
O27 -0.05435 0.01589 -0.01886
O28 0.05580 -0.00983 0.01498
O29 0.04898 -0.00318 -0.04226
O30 0.24890 -0.16044 -0.01459
O31 0.05146 0.00037 -0.04445
O32 -0.05039 -0.00206 0.03644
O33 -0.04910 0.00279 0.04164
O34 -0.08098 -0.03933 0.01920
O35 -0.24439 0.18180 0.02632
O36 0.08043 0.03828 -0.01826
Se1 0.09614 -0.20066 0.03478
Se2 -0.11077 0.14610 -0.02189
Se3 0.11251 -0.17411 0.02571
Se4 -0.10387 0.21332 -0.04552
Se5 0.11080 -0.21807 0.02132
Se6 -0.11274 0.17376 -0.02894
Se7 0.11173 -0.14559 0.02317
Se8 -0.11195 0.21715 -0.02152
Se9 0.10527 -0.21196 0.04420
Se10 -0.12349 0.13862 -0.00929
Se11 0.12338 -0.14012 0.01109
Se12 -0.09624 0.20073 -0.03635
Sr1 -0.00101 -0.01656 -0.01000
Sr2 -0.00038 0.02018 0.01269
Sr3 0.00022 -0.02054 -0.01209
Sr4 0.00118 0.01602 0.01087
Ba1 0.00694 0.02196 0.00929
Ba2 -0.00641 -0.02033 -0.01412
Ba3 0.00697 0.02082 0.01378
Ba4 -0.00661 -0.02126 -0.00999
Ba5 0.00890 0.01845 0.00806
Ba6 -0.00910 -0.01807 -0.00821
Pb1 -0.01157 0.01421 0.02931
Pb2 0.01171 -0.01442 -0.02910
```

For the strain xx, ε∞ xx has the slope (3.343317 − 3.353810)/0.02 = -0.5247. The slope of the inverse is −ε∞⁻¹ (slope) ε∞⁻¹. Here and for the indices, ε∞ is the unstrained one of the permittivity's run, from a mesh of 3×2×2, whose xx, yy, zz, yz, xz and xy are 3.3528, 3.4787, 3.5263, -0.1155, -0.0651, -0.1368. With the light's pairs xx, yy, zz, yz, xz and xy as rows and the strains as columns, and averaged over the symmetry, p with the atoms held is:

```
 0.051   0.091   0.091   0.005   0.010   0.036
 0.086   0.035   0.062   0.054  -0.006   0.027
 0.107   0.068  -0.032   0.018   0.016   0.041
-0.011   0.041   0.022  -0.053   0.007  -0.011
 0.022  -0.009   0.028   0.022  -0.004  -0.005
 0.045   0.006   0.031   0.000  -0.007  -0.046
```

The strain's forces shift the atoms by the inverse of the force constants times those forces, and the Raman tensors turn the shifts into a further change of ε∞, 4π/V times their product. That adds:

```
 0.134   0.049   0.102  -0.018  -0.007  -0.013
 0.091   0.241   0.132  -0.064  -0.011  -0.012
 0.063   0.107   0.150  -0.009   0.003  -0.024
 0.009  -0.050  -0.009   0.064   0.014  -0.015
-0.038  -0.020  -0.042  -0.007   0.020   0.004
-0.019   0.024  -0.004  -0.014  -0.001   0.028
```

So the whole tensor is:

```
 0.185   0.140   0.194  -0.013   0.003   0.023
 0.176   0.276   0.194  -0.010  -0.017   0.015
 0.170   0.175   0.118   0.009   0.019   0.017
-0.002  -0.009   0.013   0.011   0.020  -0.026
-0.016  -0.029  -0.014   0.015   0.017  -0.001
 0.025   0.030   0.027  -0.015  -0.008  -0.018
```

The strain xx was repeated from a mesh of 3×3×3, which returned these values of ε∞ for its two senses:

```
3.343894 3.464317 3.509493 -0.112927 -0.067176 -0.141519
3.354388 3.484465 3.536045 -0.117550 -0.062830 -0.132437
```

Its largest entry is p₂₂ = 0.276. The tests of the frequencies move the ions' part by up to 0.0262, and the Raman tensors' error by up to 0.0107. That repeat moves its column by up to 0.0003. In quadrature, and rounded up, that is ±0.029. The cutoff and the size of the strains weren't tested.

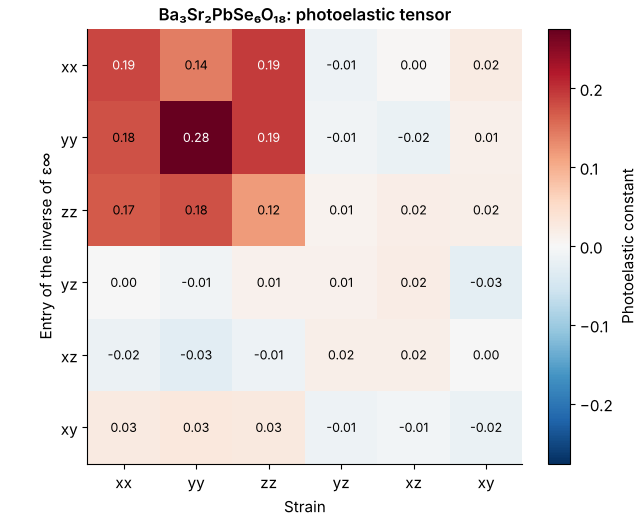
The photoelastic constants of ordering F1-1 (P1), with the atoms free: the change of each entry of the inverse of ε∞ for each strain.

The same stresses and forces give the elastic constants in GPa, with the atoms free:

```
 73.6   42.0   49.7   -1.1   -0.8   -4.7
 42.0  114.2   35.3   -4.8   -6.4  -11.2
 49.7   35.3  104.4  -14.5   -5.7   -1.1
 -1.1   -4.8  -14.5   26.5   -1.8   -3.7
 -0.8   -6.4   -5.7   -1.8   40.7   -2.9
 -4.7  -11.2   -1.1   -3.7   -2.9   31.3
```

Their inverse gives the strains for a pressure of 1 GPa as -0.7609, -0.5094, -0.5045, -0.4704, -0.2132, -0.3879%. Through p, ε∞ then changes by 0.03512, 0.04454 and 0.03660 along x, y and z, and over 2n that is 0.00959, 0.01194 and 0.00974 in the index for each GPa.

Sound bends light in proportion to n⁶p²/ρv³. The density ρ is 5342 kg/m³, and the speed v of a compression along each axis, taken as √(C/ρ) with that axis's own constant, is 3712, 4623 and 4420 m/s. With the light's polarisation as rows and the sound's direction as columns, the figures in 10⁻¹⁵ s³/kg are:

```
4.73  1.41  3.06
4.79  6.07  3.43
4.64  2.54  1.32
```

That leaves out the coupling to shear waves along an axis of low symmetry.

The error bars are numerical, and rounded up. They leave out the functional's own error, which is usually the larger, and all effects of temperature.

These are this log's own runs. The modes and the unstrained crystal's tensors are from those of the earlier logs, whose wall times name their builds.

```
Our DFT code, r²SCAN+rVV10, the stress and forces of a strained cell: 60 atoms (P1 at rest), 3×3×3 k-points, 500 eV, 27 s (median of 12 runs) on one NVIDIA GB200 GPU
Our DFT code, r²SCAN, ε∞ of a strained cell: 60 atoms (P1 at rest), 3×2×2 k-points, 500 eV, 84 s (median of 12 runs) on one NVIDIA GB200 GPU
Our DFT code, r²SCAN, ε∞ of a strained cell, from a finer mesh: 60 atoms (P1 at rest), 3×3×3 k-points, 500 eV, 127 s (median of 2 runs) on one NVIDIA GB200 GPU
```
